# Isotope shifts of the vibrations: Ba5Eu2Se4O16, polymorph S1

The nominal charges in Ba5Eu2Se4O16 are Ba +2, Eu +3, Se +4 and O -2.

The modes are from r²SCAN+rVV10 with a Hubbard U of 3.59 eV on Eu, in our DFT code. The log of the vibrations tells of the spins and the U.

Changing an isotope changes the masses and leaves the force constants alone, so the shifts show which atoms each line belongs to. The dynamical matrix was built again from the force constants that were calculated for the vibrations at Γ, with each of the elements below in turn given another mass, and modes were paired by the overlap of their eigenvectors. A star marks a pair whose squared overlap is under 0.7, where the new mass mixes neighbouring modes and the shift means little. The masses are physical constants.

| Element | Usual mass (amu) | Substituted mass (amu) |
| --- | --- | --- |
| O | 15.999 | 17.999 |
| Se | 78.971 | 81.917 |
| Ba | 137.327 | 133.905 |

| cm⁻¹ | Symmetry | O's share (%), and shift with ¹⁸O (cm⁻¹) | Se's share (%), and shift with ⁸²Se (cm⁻¹) | Ba's share (%), and shift with ¹³⁴Ba (cm⁻¹) |
| --- | --- | --- | --- | --- |
| 36.3 | A | 32, -0.71 | 6, -0.04 | 53, 0.24 |
| 47.3 | B | 24, -0.71 | 8, -0.07 | 48, 0.28 |
| 50.8 | A | 19, -0.60 | 28, -0.27 | 51, 0.32 |
| 54.1 | B | 14, -0.48 | 21, -0.21 | 64, 0.43 |
| 56.3 | A | 16, -0.56 | 11, -0.11 | 65, 0.46 |
| 58.1 | B | 14, -0.53 | 8, -0.09 | 72, 0.53 |
| 58.3 | A | 18, -0.64 | 18, -0.20 | 55, 0.40 |
| 60.7 | B | 28, -1.03 | 14, -0.16 | 57, 0.43 |
| 64.8 | A | 11, -0.48 | 7, -0.09 | 81, 0.66 |
| 65.9 | A | 12, -0.48 | 11, -0.14 | 76, 0.63 |
| 67.0 | A | 11, -0.47 | 7, -0.09 | 78, 0.66 |
| 68.0 | B | 9, -0.40 | 5, -0.07 | 79, 0.68 |
| 69.0 | B | 8, -0.34 | 7, -0.09 | 79, 0.69 |
| 73.3 | A | 13, -0.62 | 9, -0.13 | 72, 0.65 |
| 74.4 | A | 16, -0.79 | 10, -0.14 | 61, 0.57 |
| 74.9 | B | 11, -0.52 | 7, -0.09 | 73, 0.69 |
| 78.2 | A | 20, -0.95 | 13, -0.19 | 66, 0.65 |
| 78.4 | B | 10, -0.51 | 10, -0.16 | 64, 0.62 |
| 80.2 | B | 10, -0.54 | 7, -0.11 | 70, 0.71 |
| 82.5 | A | 17, -1.23* | 21, -0.33 | 56, 0.55 |
| 82.9 | B | 16, -0.80 | 15, -0.23 | 61, 0.64 |
| 83.4 | A | 34, -1.35* | 20, -0.30 | 28, 0.33 |
| 85.4 | B | 20, -1.07 | 30, -0.48 | 34, 0.35 |
| 87.5 | A | 18, -0.97 | 21, -0.35 | 48, 0.54 |
| 88.2 | B | 15, -0.92 | 17, -0.28 | 63, 0.71 |
| 90.9 | B | 40, -2.07 | 35, -0.60 | 21, 0.24 |
| 91.2 | A | 19, -1.05 | 13, -0.21 | 66, 0.76 |
| 93.1 | A | 21, -1.16 | 14, -0.24 | 60, 0.71 |
| 95.8 | B | 28, -1.70 | 35, -0.61 | 32, 0.39 |
| 97.5 | A | 33, -2.02 | 22, -0.41 | 24, 0.30 |
| 98.7 | B | 13, -0.76 | 19, -0.35 | 46, 0.58 |
| 99.7 | A | 27, -1.52 | 27, -0.50 | 16, 0.20 |
| 101.8 | B | 25, -1.62 | 13, -0.24 | 51, 0.66 |
| 103.9 | A | 14, -0.90 | 16, -0.31 | 10, 0.14 |
| 104.8 | B | 21, -1.41 | 23, -0.43 | 50, 0.65 |
| 107.5 | A | 16, -0.98 | 6, -0.12 | 45, 0.55 |
| 109.3 | A | 8, -0.54 | 7, -0.15 | 26, 0.35 |
| 109.9 | B | 16, -1.08 | 9, -0.18 | 45, 0.62 |
| 111.8 | A | 8, -0.53 | 9, -0.19 | 46, 0.72 |
| 116.4 | A | 15, -1.09 | 25, -0.52 | 26, 0.39 |
| 117.1 | B | 39, -2.70 | 19, -0.47 | 39, 0.59 |
| 118.3 | B | 31, -2.01 | 30, -0.60 | 37, 0.57 |
| 119.0 | A | 22, -1.65 | 28, -0.62 | 44, 0.66 |
| 125.7 | B | 23, -1.79 | 27, -0.61 | 45, 0.72 |
| 126.0 | A | 31, -2.55 | 29, -0.67 | 33, 0.54 |
| 129.2 | A | 27, -2.08 | 42, -0.99 | 27, 0.44 |
| 131.6 | A | 38, -3.04 | 33, -0.81 | 24, 0.40 |
| 134.5 | B | 30, -2.67 | 43, -1.09 | 23, 0.38 |
| 136.2 | A | 51, -4.21 | 26, -0.66 | 18, 0.31 |
| 137.2 | B | 40, -3.41 | 31, -0.79 | 27, 0.47 |
| 138.8 | B | 35, -3.14 | 41, -1.05 | 15, 0.28 |
| 142.4 | A | 66, -5.33 | 16, -0.43 | 13, 0.24 |
| 143.6 | B | 44, -3.92 | 39, -1.07 | 8, 0.14 |
| 144.3 | A | 40, -3.26 | 37, -0.97 | 21, 0.41 |
| 145.3 | B | 51, -4.29 | 15, -0.39 | 10, 0.19 |
| 148.0 | B | 54, -4.81 | 31, -0.84 | 11, 0.22 |
| 150.5 | A | 51, -5.24 | 31, -0.90 | 17, 0.32 |
| 151.9 | B | 50, -4.75 | 32, -0.90 | 15, 0.30 |
| 153.0 | A | 66, -6.08 | 19, -0.68 | 13, 0.26 |
| 154.1 | A | 44, -3.35 | 42, -0.97 | 13, 0.26 |
| 156.8 | B | 52, -4.28 | 26, -0.72 | 14, 0.27 |
| 157.4 | B | 60, -5.62 | 4, -0.11 | 15, 0.31 |
| 160.9 | A | 65, -6.82* | 21, -0.65 | 11, 0.23 |
| 161.9 | B | 28, -2.95 | 8, -0.24 | 20, 0.41 |
| 162.5 | A | 74, -6.06* | 14, -0.39 | 11, 0.22 |
| 165.4 | B | 60, -5.50 | 16, -0.47 | 23, 0.49 |
| 166.3 | A | 56, -5.37 | 18, -0.52 | 11, 0.24 |
| 167.0 | B | 63, -6.09 | 13, -0.40 | 14, 0.31 |
| 171.5 | B | 44, -4.23 | 3, -0.09 | 12, 0.26 |
| 173.3 | A | 75, -7.41 | 13, -0.41 | 9, 0.19 |
| 174.9 | B | 81, -8.13 | 7, -0.22 | 5, 0.11 |
| 179.6 | B | 50, -5.45 | 20, -0.66 | 5, 0.13 |
| 184.7 | B | 66, -6.75 | 15, -0.51 | 5, 0.12 |
| 184.8 | A | 74, -8.21 | 12, -0.40 | 11, 0.25 |
| 187.0 | A | 43, -4.90* | 25, -0.86 | 10, 0.23 |
| 189.3 | A | 70, -7.91* | 11, -0.38 | 13, 0.32 |
| 191.8 | B | 28, -3.12 | 16, -0.54 | 11, 0.27 |
| 195.4 | A | 62, -6.87 | 6, -0.22 | 7, 0.18 |
| 201.1 | A | 49, -4.52* | 21, -0.75 | 8, 0.20 |
| 201.3 | B | 71, -7.98 | 20, -0.72 | 3, 0.07 |
| 202.5 | A | 80, -10.02* | 7, -0.24 | 8, 0.21 |
| 206.7 | B | 84, -9.63 | 7, -0.27 | 5, 0.14 |
| 206.9 | A | 74, -8.10 | 3, -0.11 | 3, 0.08 |
| 212.2 | B | 84, -10.03 | 2, -0.08 | 4, 0.11 |
| 215.1 | B | 80, -9.68 | 1, -0.05 | 7, 0.21 |
| 216.9 | B | 88, -10.77 | 4, -0.15 | 3, 0.09 |
| 219.8 | A | 85, -10.65 | 6, -0.24 | 3, 0.09 |
| 222.0 | B | 83, -10.64 | 13, -0.52 | 4, 0.10 |
| 226.3 | A | 87, -11.38 | 6, -0.24 | 3, 0.10 |
| 227.6 | B | 89, -11.53 | 2, -0.08 | 7, 0.20 |
| 233.1 | A | 92, -12.35 | 3, -0.15 | 3, 0.08 |
| 234.0 | A | 85, -10.99 | 4, -0.18 | 2, 0.07 |
| 234.4 | B | 89, -11.96 | 7, -0.31 | 2, 0.05 |
| 237.3 | B | 70, -9.32 | 20, -0.85 | 1, 0.03 |
| 238.0 | A | 82, -10.93 | 9, -0.38 | 2, 0.07 |
| 244.8 | A | 79, -11.12 | 15, -0.65 | 2, 0.05 |
| 251.3 | B | 81, -11.34 | 15, -0.69 | 1, 0.02 |
| 253.4 | A | 82, -11.47 | 12, -0.56 | 1, 0.03 |
| 271.3 | A | 90, -13.89 | 8, -0.39 | 1, 0.03 |
| 285.9 | B | 81, -13.00 | 3, -0.18 | 3, 0.11 |
| 300.3 | B | 80, -13.46 | 4, -0.19 | 2, 0.08 |
| 321.8 | B | 87, -15.84 | 3, -0.20 | 2, 0.09 |
| 341.3 | A | 97, -18.94 | 2, -0.14 | 0, 0.01 |
| 344.0 | A | 95, -18.72 | 3, -0.22 | 0, 0.01 |
| 353.7 | B | 94, -19.66 | 6, -0.48 | 0, 0.01 |
| 355.0 | B | 93, -18.23 | 6, -0.32 | 0, 0.01 |
| 355.4 | A | 89, -18.06 | 10, -0.66 | 0, 0.01 |
| 359.2 | A | 90, -18.57 | 9, -0.57 | 0, 0.01 |
| 362.0 | B | 90, -18.57 | 10, -0.64 | 0, 0.01 |
| 369.4 | A | 93, -19.61 | 6, -0.41 | 0, 0.01 |
| 378.2 | A | 91, -19.68 | 8, -0.55 | 0, 0.01 |
| 378.2 | B | 88, -19.00 | 11, -0.76 | 0, 0.01 |
| 379.2 | B | 93, -20.11 | 6, -0.44 | 0, 0.02 |
| 381.0 | A | 91, -19.81 | 8, -0.53 | 0, 0.01 |
| 383.3 | A | 91, -20.16 | 8, -0.59 | 0, 0.01 |
| 384.4 | A | 92, -20.12 | 7, -0.49 | 0, 0.02 |
| 386.6 | B | 91, -20.21 | 8, -0.59 | 0, 0.01 |
| 388.5 | B | 88, -19.49 | 10, -0.73 | 0, 0.02 |
| 388.9 | A | 93, -20.57 | 6, -0.43 | 0, 0.01 |
| 390.1 | B | 92, -20.40 | 7, -0.52 | 0, 0.01 |
| 395.1 | A | 95, -21.48 | 2, -0.15 | 0, 0.00 |
| 396.3 | B | 90, -20.55 | 9, -0.64 | 0, 0.01 |
| 398.8 | A | 92, -20.93 | 8, -0.57 | 0, 0.01 |
| 401.9 | B | 94, -21.52 | 3, -0.22 | 0, 0.01 |
| 428.7 | A | 79, -19.15 | 21, -1.62 | 0, 0.01 |
| 431.6 | B | 77, -18.83 | 22, -1.75 | 0, 0.03 |
| 432.9 | A | 78, -19.31 | 22, -1.68 | 0, 0.01 |
| 440.2 | B | 82, -20.48 | 18, -1.41 | 0, 0.02 |
| 441.8 | B | 80, -20.19 | 19, -1.51 | 0, 0.01 |
| 442.7 | A | 81, -20.37 | 19, -1.50 | 0, 0.01 |
| 448.5 | B | 83, -21.09 | 17, -1.36 | 0, 0.00 |
| 449.3 | A | 82, -21.05 | 17, -1.41 | 0, 0.01 |
| 518.2 | B | 98, -28.99 | 1, -0.13 | 1, 0.05 |
| 551.2 | A | 98, -30.83 | 2, -0.17 | 0, 0.03 |
| 580.8 | B | 98, -32.50 | 2, -0.23 | 0, 0.00 |
| 682.2 | A | 83, -32.26 | 17, -2.05 | 0, 0.00 |
| 684.3 | B | 83, -32.32 | 17, -2.06 | 0, 0.01 |
| 693.8 | B | 83, -32.58 | 17, -2.15 | 0, 0.00 |
| 695.9 | A | 83, -32.74 | 17, -2.14 | 0, 0.00 |
| 709.5 | A | 84, -33.92 | 16, -2.03 | 0, 0.00 |
| 716.8 | B | 85, -34.72 | 15, -1.91 | 0, 0.01 |
| 721.5 | B | 85, -34.85 | 15, -1.94 | 0, 0.00 |
| 723.4 | B | 83, -34.09 | 17, -2.20 | 0, 0.00 |
| 727.8 | A | 83, -34.39 | 17, -2.20 | 0, 0.00 |
| 734.4 | A | 82, -34.43 | 17, -2.31 | 0, 0.00 |
| 740.8 | B | 83, -35.06 | 17, -2.23 | 0, 0.00 |
| 741.7 | B | 83, -35.00 | 17, -2.25 | 0, 0.01 |
| 746.3 | A | 84, -35.75 | 16, -2.09 | 0, 0.01 |
| 750.4 | A | 84, -35.79 | 16, -2.18 | 0, 0.01 |
| 756.0 | A | 81, -34.81 | 19, -2.55 | 0, 0.01 |
| 769.3 | B | 81, -35.23 | 19, -2.68 | 0, 0.00 |
| 795.8 | B | 89, -40.45 | 11, -1.52 | 0, 0.00 |
| 807.0 | A | 90, -41.14 | 10, -1.51 | 0, 0.00 |
| 812.3 | A | 89, -40.94 | 11, -1.65 | 0, 0.00 |
| 820.0 | B | 89, -41.39 | 11, -1.64 | 0, 0.01 |
| 825.3 | B | 88, -41.50 | 12, -1.72 | 0, 0.00 |
| 827.1 | B | 88, -41.27 | 12, -1.79 | 0, 0.00 |
| 827.4 | A | 89, -41.78 | 11, -1.66 | 0, 0.00 |
| 830.3 | A | 87, -40.92 | 13, -1.96 | 0, 0.00 |

For a small change of mass, or a mode that the element dominates, and unless the mode mixes with a near one of its own symmetry, a shift is close to ω[√(1 − s(1 − m/m′)) − 1], where m and m′ are the two masses and s is the element's share of the kinetic energy. That is exact for a diatomic molecule, and for any mode to first order in the change of mass. For the mode at 827 cm⁻¹ (A) with ¹⁸O that is 827.4 × [√(1 − 0.887 × 0.1111) − 1] = -41.86 cm⁻¹, against -41.78 from the whole matrix. The shifts are harmonic, and leave out the change of volume and the disorder of a mixture of isotopes.

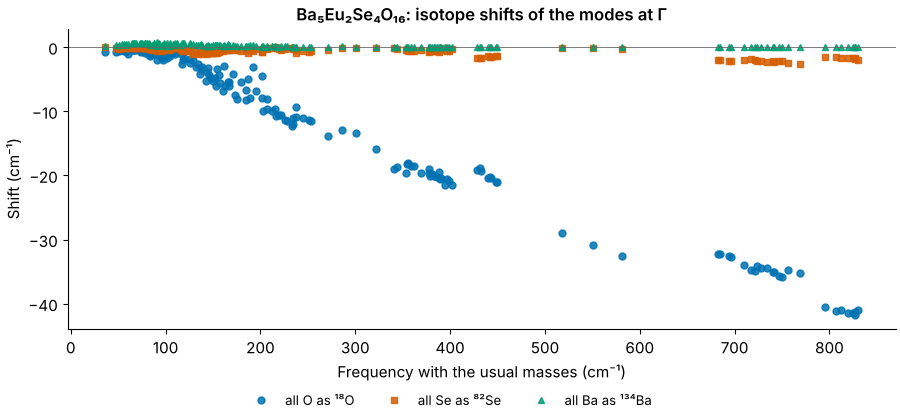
How far each real mode at Γ of polymorph S1 of Ba5Eu2Se4O16 moves when all atoms of one element are given another isotope's mass.
